# Compression and biaxial strain: LuGa2W3, polymorph S1

LuGa2W3 is treated as an alloy, with no charges.

## Compression and biaxial strain of LuGa2W3, polymorph S1

The elastic constants hold for small strains. These calculations go further, to see how the crystal stiffens under pressure, which of its bonds give way, and what it would cost to hold it to a substrate.

### The set-up

The settings and the unstrained structure are those of the elastic constants: VASP with plane waves up to 600 eV and r²SCAN+rVV10, in a cell of 24 atoms with a 9×7×3 k-mesh. In this calculation the cell at rest has no gap, so every cell's levels are filled by linear tetrahedra, whether or not its distortion opens one. There is no spin polarisation or spin–orbit coupling. Normal stresses first have the finite basis's offset taken off, which the strained cells put at 0.760 GPa, with tension positive, times the unstrained volume over the cell's own. The unstrained cell keeps a stress of -0.068 -0.080 -0.084 0.000 0.001 0.000 GPa, with tension positive and in the order xx, yy, zz, yz, xz, xy. All pressures, stresses and energies here are counted from the unstrained cell's. A relaxation starts from a guess in the open learned potential PET-OMat, as far as that stays near the start, and DFT takes it to forces under 10 meV/Å, or 20 after eight points. One that doesn't get there may end by repeating its best geometry. For each point the listings have VASP's last cycle, its energy in eV and its stress, and then the largest force. The stress is in kbar, in the order xx, yy, zz, xy, yz, zx, and is positive in compression, so a tenth of the mean of the first three is a pressure in GPa. The unstrained cell's last point was:

```
DAV:   5    -0.880554685606E+03   -0.19379E-06   -0.33321E-07 12760   0.712E-03
   1 F= -.88055469E+03 E0= -.88055469E+03  d E =0.000000E+00
  in kB      -6.91827    -6.80665    -6.76257     0.00000     0.00000    -0.01261
```

### Under pressure

At each pressure the cell and the atoms relax to the least enthalpy, E + PV. The cell keeps its atoms and whatever symmetry it has, so a transition that needs a larger or less symmetric one would not show. Space groups are those found within 0.01 Å.

At a target of -1.00 GPa the points were:

```
point 1
DAV:  15    -0.880547997847E+03    0.11642E-05   -0.17713E-06 19035   0.155E-02
   1 F= -.88054800E+03 E0= -.88054800E+03  d E =0.000000E+00
  in kB     -17.40101   -16.86629   -16.43021     0.00000     0.00000    -0.00016
  largest force 9.6 meV/Å
point 2
DAV:  10    -0.880548174765E+03    0.45451E-06   -0.17868E-07 14025   0.306E-03
   1 F= -.88054817E+03 E0= -.88054817E+03  d E =0.000000E+00
  in kB     -16.85377   -16.85266   -16.83384     0.00000     0.00000    -0.01426
  largest force 3.0 meV/Å
```

The last point's cell, positions and forces are:

```
  volume of cell :      413.23
      direct lattice vectors                 reciprocal lattice vectors
     0.000000000 -4.421227934  0.000000000    -0.000000000 -0.226181508  0.000000000
    -6.580320721  0.000000000 -0.000238004    -0.151967638 -0.000000000 -0.017654251
     1.650065297 -0.000000000-14.203747346     0.000002546  0.000000000 -0.070403660

 POSITION                                       TOTAL-FORCE (eV/Angst)
 -----------------------------------------------------------------------------------
     -3.30916     -1.10531     -3.02339         0.000027      0.000000     -0.000965
     -1.93547     -3.31592    -13.66727        -0.000185     -0.000000      0.000429
     -1.62110     -3.31592    -11.18060        -0.000027     -0.000000      0.000965
     -2.99479     -1.10531     -0.53671         0.000185      0.000000     -0.000429
      0.02303     -1.10531     -3.02305        -0.000019      0.000000     -0.000994
     -4.63480     -3.31592    -13.66861         0.000009     -0.000000      0.000544
     -4.95329     -3.31592    -11.18093         0.000019     -0.000000      0.000994
     -0.29546     -1.10531     -0.53537        -0.000009      0.000000     -0.000544
     -4.93525     -3.31592     -2.11826         0.000228     -0.000000      0.002315
     -3.28700     -1.10531    -12.07797         0.000105     -0.000000     -0.003025
     -1.64325     -3.31592     -2.12601        -0.000105      0.000000      0.003025
      0.00500     -1.10531    -12.08573        -0.000228      0.000000     -0.002315
     -3.28522     -1.10531     -7.12324         0.000340     -0.000000     -0.000072
     -1.64379     -1.10531     -4.97888        -0.000069      0.000000     -0.000882
     -3.28647     -3.31592     -9.22510         0.000069     -0.000000      0.000882
     -1.64503     -3.31592     -7.08075        -0.000340      0.000000      0.000072
     -3.28934     -3.31592     -4.82414         0.000362     -0.000000     -0.000039
     -1.64092     -1.10531     -9.37984        -0.000362     -0.000000      0.000039
      0.00005     -1.10531     -7.12463        -0.000269      0.000000      0.000127
     -4.93295     -1.10531     -4.98807         0.000139     -0.000000     -0.000989
      0.00270     -3.31592     -9.21591        -0.000139     -0.000000      0.000989
     -4.93031     -3.31592     -7.07936         0.000269      0.000000     -0.000127
      0.00317     -3.31592     -4.82432        -0.000388      0.000000     -0.000003
     -4.93343     -1.10531     -9.37966         0.000388     -0.000000      0.000003
 -----------------------------------------------------------------------------------
    total drift:                                0.000000     -0.000000     -0.000000
```

At a target of 1.00 GPa the points were:

```
point 1
DAV:  21    -0.880545845928E+03   -0.70005E-06   -0.82256E-07 14730   0.467E-03
   1 F= -.88054585E+03 E0= -.88054585E+03  d E =0.000000E+00
  in kB       3.53635     3.23536     2.83712     0.00000     0.00000    -0.01250
  largest force 8.3 meV/Å
point 2
DAV:  21    -0.880545845910E+03   -0.66642E-06   -0.82260E-07 14730   0.467E-03
   1 F= -.88054585E+03 E0= -.88054585E+03  d E =0.000000E+00
  in kB       3.53635     3.23535     2.83712     0.00000     0.00000    -0.01250
  largest force 8.3 meV/Å
point 3
DAV:   9    -0.880546064885E+03   -0.11502E-05   -0.69561E-07 14130   0.851E-03
   1 F= -.88054606E+03 E0= -.88054606E+03  d E =0.000000E+00
  in kB       3.03360     3.29392     3.45873     0.00000     0.00000    -0.01404
  largest force 1.5 meV/Å
```

The last point's cell, positions and forces are:

```
  volume of cell :      408.42
      direct lattice vectors                 reciprocal lattice vectors
    -0.000000000 -4.405857937  0.000000000    -0.000000000 -0.226970550  0.000000000
    -6.555184192  0.000000000 -0.000150774    -0.152550607  0.000000000 -0.017733984
     1.643948231 -0.000000000-14.141509006     0.000001626 -0.000000000 -0.070713622

 POSITION                                       TOTAL-FORCE (eV/Angst)
 -----------------------------------------------------------------------------------
     -3.29678     -1.10146     -2.99936         0.000221      0.000000      0.001073
     -1.92341     -3.30439    -13.61025         0.000260     -0.000000     -0.000196
     -1.61445     -3.30439    -11.14230        -0.000221     -0.000000     -0.001073
     -2.98782     -1.10146     -0.53141        -0.000260      0.000000      0.000196
      0.02354     -1.10146     -2.99909        -0.000125     -0.000000      0.000904
     -4.62190     -3.30439    -13.61140        -0.000155      0.000000     -0.000395
     -4.93477     -3.30439    -11.14257         0.000125     -0.000000     -0.000904
     -0.28934     -1.10146     -0.53026         0.000155      0.000000      0.000395
     -4.91603     -3.30439     -2.09838        -0.000143     -0.000000     -0.000451
     -3.27454     -1.10146    -12.03866         0.000297      0.000000     -0.000922
     -1.63670     -3.30439     -2.10300        -0.000297     -0.000000      0.000922
      0.00479     -1.10146    -12.04328         0.000143      0.000000      0.000451
     -3.27252     -1.10146     -7.09218        -0.000221      0.000000     -0.000341
     -1.63738     -1.10146     -4.94962         0.000077      0.000000      0.000367
     -3.27386     -3.30439     -9.19204        -0.000077     -0.000000     -0.000367
     -1.63872     -3.30439     -7.04948         0.000221      0.000000      0.000341
     -3.27639     -3.30439     -4.79393        -0.000450     -0.000000      0.001209
     -1.63485     -1.10146     -9.34773         0.000450      0.000000     -0.001209
      0.00011     -1.10146     -7.09347         0.000121     -0.000000     -0.000280
     -4.91396     -1.10146     -4.95914        -0.000047     -0.000000      0.001385
      0.00273     -3.30439     -9.18251         0.000047     -0.000000     -0.001385
     -4.91135     -3.30439     -7.04819        -0.000121     -0.000000      0.000280
      0.00307     -3.30439     -4.79419         0.000484      0.000000      0.001380
     -4.91431     -1.10146     -9.34747        -0.000484     -0.000000     -0.001380
 -----------------------------------------------------------------------------------
    total drift:                                0.000000     -0.000000     -0.000000
```

At a target of 3.00 GPa the points were:

```
point 1
DAV:  21    -0.880485840408E+03   -0.42305E-06   -0.97334E-07 17670   0.427E-03
   1 F= -.88048584E+03 E0= -.88048584E+03  d E =0.000000E+00
  in kB      24.62030    23.51044    22.19299     0.00000     0.00000    -0.01257
  largest force 23.0 meV/Å
point 2
DAV:  11    -0.880489077525E+03   -0.41556E-06   -0.10238E-06 15540   0.555E-03
   1 F= -.88048908E+03 E0= -.88048908E+03  d E =0.000000E+00
  in kB      22.65079    23.22672    23.60060     0.00000     0.00000    -0.02317
  largest force 3.4 meV/Å
point 3
DAV:   7    -0.880489124096E+03    0.94669E-06   -0.90196E-07 14430   0.101E-02
   1 F= -.88048912E+03 E0= -.88048912E+03  d E =0.000000E+00
  in kB      22.78193    22.88416    22.94031     0.00000     0.00000    -0.01121
  largest force 1.2 meV/Å
```

The last point's cell, positions and forces are:

```
  volume of cell :      404.01
      direct lattice vectors                 reciprocal lattice vectors
    -0.000000000 -4.391828185  0.000000000    -0.000000000 -0.227695611  0.000000000
    -6.530686864  0.000000000 -0.000077661    -0.153123039  0.000000000 -0.017805793
     1.637961359 -0.000000000-14.085844085     0.000000844 -0.000000000 -0.070993162

 POSITION                                       TOTAL-FORCE (eV/Angst)
 -----------------------------------------------------------------------------------
     -3.28465     -1.09796     -2.97746         0.000075      0.000000     -0.000161
     -1.91166     -3.29387    -13.55977         0.000083     -0.000000     -0.000115
     -1.60808     -3.29387    -11.10846        -0.000075     -0.000000      0.000161
     -2.98107     -1.09796     -0.52615        -0.000083      0.000000      0.000115
      0.02392     -1.09796     -2.97720        -0.000151      0.000000     -0.000180
     -4.60803     -3.29387    -13.56087         0.000013     -0.000000     -0.000146
     -4.91664     -3.29387    -11.10872         0.000151      0.000000      0.000180
     -0.28470     -1.09796     -0.52505        -0.000013      0.000000      0.000146
     -4.89743     -3.29387     -2.08200         0.000234     -0.000000     -0.000388
     -3.26237     -1.09796    -12.00205        -0.000132      0.000000      0.001163
     -1.63036     -3.29387     -2.08387         0.000132     -0.000000     -0.001163
      0.00471     -1.09796    -12.00393        -0.000234      0.000000      0.000388
     -3.26021     -1.09796     -7.06440         0.000177      0.000000      0.000033
     -1.63113     -1.09796     -4.92341        -0.000049      0.000000      0.000971
     -3.26160     -3.29387     -9.16251         0.000049      0.000000     -0.000971
     -1.63252     -3.29387     -7.02152        -0.000177     -0.000000     -0.000033
     -3.26389     -3.29387     -4.76689         0.000111      0.000000     -0.000194
     -1.62884     -1.09796     -9.31903        -0.000111      0.000000      0.000194
      0.00019     -1.09796     -7.06562        -0.000047     -0.000000     -0.000097
     -4.89548     -1.09796     -4.93313         0.000135     -0.000000      0.000258
      0.00275     -3.29387     -9.15279        -0.000135     -0.000000     -0.000258
     -4.89291     -3.29387     -7.02030         0.000047     -0.000000      0.000097
      0.00302     -3.29387     -4.76720        -0.000127      0.000000     -0.000223
     -4.89575     -1.09796     -9.31872         0.000127      0.000000      0.000223
 -----------------------------------------------------------------------------------
    total drift:                                0.000000     -0.000000      0.000000
```

At a target of 4.00 GPa the points were:

```
point 1
DAV:  44    -0.880436146327E+03    0.18207E-06   -0.34441E-06 20805   0.732E-03
   1 F= -.88043615E+03 E0= -.88043615E+03  d E =0.000000E+00
  in kB      35.04377    33.53496    31.75527     0.00000     0.00000    -0.00884
  largest force 29.7 meV/Å
point 2
DAV:  10    -0.880440838271E+03   -0.59177E-06   -0.31263E-06 19440   0.651E-03
   1 F= -.88044084E+03 E0= -.88044084E+03  d E =0.000000E+00
  in kB      32.74289    33.42674    33.86240     0.00000     0.00000    -0.02482
  largest force 3.9 meV/Å
point 3
DAV:  10    -0.880442042024E+03   -0.80527E-06   -0.32849E-07 14025   0.596E-03
   1 F= -.88044204E+03 E0= -.88044204E+03  d E =0.000000E+00
  in kB      32.66220    32.75556    32.88048     0.00000     0.00000    -0.00901
  largest force 2.0 meV/Å
```

The last point's cell, positions and forces are:

```
  volume of cell :      401.89
      direct lattice vectors                 reciprocal lattice vectors
    -0.000000000 -4.385097530  0.000000000     0.000000000 -0.228045099  0.000000000
    -6.519145657 -0.000000000 -0.000083834    -0.153394104  0.000000000 -0.017840493
     1.635053015  0.000000000-14.058327430     0.000000915 -0.000000000 -0.071132111

 POSITION                                       TOTAL-FORCE (eV/Angst)
 -----------------------------------------------------------------------------------
     -3.27900     -1.09627     -2.96678        -0.000007     -0.000000     -0.000722
     -1.90618     -3.28882    -13.53497         0.000311      0.000000     -0.000141
     -1.60509     -3.28882    -11.09163         0.000007      0.000000      0.000722
     -2.97791     -1.09627     -0.52344        -0.000311     -0.000000      0.000141
      0.02396     -1.09627     -2.96647         0.000010     -0.000000     -0.000797
     -4.60147     -3.28882    -13.53606        -0.000135     -0.000000     -0.000151
     -4.90806     -3.28882    -11.09194        -0.000010     -0.000000      0.000797
     -0.28263     -1.09627     -0.52235         0.000135     -0.000000      0.000151
     -4.88883     -3.28882     -2.07443         0.000159     -0.000000      0.000047
     -3.25655     -1.09627    -11.98399        -0.000229     -0.000000      0.001961
     -1.62754     -3.28882     -2.07442         0.000229      0.000000     -0.001961
      0.00473     -1.09627    -11.98398        -0.000159     -0.000000     -0.000047
     -3.25445     -1.09627     -7.05069         0.000217      0.000000     -0.000209
     -1.62826     -1.09627     -4.91060         0.000027      0.000000      0.001969
     -3.25583     -3.28882     -9.14781        -0.000027     -0.000000     -0.001969
     -1.62964     -3.28882     -7.00772        -0.000217      0.000000      0.000209
     -3.25805     -3.28882     -4.75368         0.000049      0.000000     -0.000053
     -1.62604     -1.09627     -9.30473        -0.000049      0.000000      0.000053
      0.00018     -1.09627     -7.05186        -0.000223      0.000000     -0.000183
     -4.88686     -1.09627     -4.92043         0.000035      0.000000      0.001531
      0.00277     -3.28882     -9.13798        -0.000035      0.000000     -0.001531
     -4.88428     -3.28882     -7.00655         0.000223      0.000000      0.000183
      0.00286     -3.28882     -4.75401         0.000043      0.000000      0.000125
     -4.88695     -1.09627     -9.30440        -0.000043      0.000000     -0.000125
 -----------------------------------------------------------------------------------
    total drift:                               -0.000000     -0.000000      0.000000
```

At a target of 7.00 GPa the points were:

```
point 1
DAV:  29    -0.880221382347E+03   -0.87782E-06   -0.17171E-06 19125   0.551E-03
   1 F= -.88022138E+03 E0= -.88022138E+03  d E =0.000000E+00
  in kB      66.06075    63.40517    60.26016     0.00000     0.00000     0.00187
  largest force 49.5 meV/Å
point 2
DAV:  10    -0.880232337554E+03    0.59273E-06   -0.53127E-06 26505   0.122E-02
   1 F= -.88023234E+03 E0= -.88023234E+03  d E =0.000000E+00
  in kB      62.40714    63.41800    64.03390     0.00000     0.00000    -0.02662
  largest force 10.8 meV/Å
point 3
DAV:   7    -0.880232822997E+03    0.32751E-06   -0.48670E-06 25560   0.162E-02
   1 F= -.88023282E+03 E0= -.88023282E+03  d E =0.000000E+00
  in kB      62.53956    62.68471    62.79988     0.00000     0.00000    -0.01039
  largest force 5.5 meV/Å
```

The last point's cell, positions and forces are:

```
  volume of cell :      395.83
      direct lattice vectors                 reciprocal lattice vectors
     0.000000000 -4.365313856  0.000000000     0.000000000 -0.229078603  0.000000000
    -6.485587876 -0.000000000 -0.000103807    -0.154187740 -0.000000000 -0.017938551
     1.626592351  0.000000000-13.981096094     0.000001145  0.000000000 -0.071525017

 POSITION                                       TOTAL-FORCE (eV/Angst)
 -----------------------------------------------------------------------------------
     -3.26268     -1.09133     -2.93759         0.000124      0.000000      0.000328
     -1.89070     -3.27399    -13.46499         0.000133     -0.000000     -0.000195
     -1.59632     -3.27399    -11.04361        -0.000124      0.000000     -0.000328
     -2.96829     -1.09133     -0.51621        -0.000133     -0.000000      0.000195
      0.02434     -1.09133     -2.93725        -0.000216     -0.000000      0.000407
     -4.58248     -3.27399    -13.46602        -0.000165     -0.000000     -0.000190
     -4.88333     -3.27399    -11.04395         0.000216     -0.000000     -0.000407
     -0.27651     -1.09133     -0.51518         0.000165     -0.000000      0.000190
     -4.86375     -3.27399     -2.05281         0.000291      0.000000     -0.001052
     -3.23971     -1.09133    -11.93239        -0.000258     -0.000000      0.005496
     -1.61928     -3.27399     -2.04881         0.000258     -0.000000     -0.005496
      0.00475     -1.09133    -11.92839        -0.000291      0.000000      0.001052
     -3.23767     -1.09133     -7.01227         0.000235      0.000000     -0.000231
     -1.61990     -1.09133     -4.87480        -0.000050      0.000000      0.002421
     -3.23909     -3.27399     -9.10640         0.000050      0.000000     -0.002421
     -1.62133     -3.27399     -6.96893        -0.000235      0.000000      0.000231
     -3.24112     -3.27399     -4.71684         0.000072     -0.000000     -0.000045
     -1.61788     -1.09133     -9.26436        -0.000072     -0.000000      0.000045
      0.00014     -1.09133     -7.01325        -0.000162      0.000000     -0.000296
     -4.86175     -1.09133     -4.88513         0.000051     -0.000000      0.001486
      0.00275     -3.27399     -9.09607        -0.000051      0.000000     -0.001486
     -4.85913     -3.27399     -6.96795         0.000162      0.000000      0.000296
      0.00248     -3.27399     -4.71719         0.000014      0.000000      0.000167
     -4.86147     -1.09133     -9.26401        -0.000014     -0.000000     -0.000167
 -----------------------------------------------------------------------------------
    total drift:                                0.000000     -0.000000      0.000000
```

Together, the points are:

| pressure (GPa) | volume (Å³/atom) | energy (meV/atom) | a, b, c (Å) | space group | Ga–Ga (Å) | Ga–Lu (Å) | Ga–W (Å) | Lu–Lu (Å) | Lu–W (Å) | W–W (Å) |
| --- | --- | --- | --- | --- | --- | --- | --- | --- | --- | --- |
| -1.006 | 17.218 | 0.27 | 6.5803, 4.4212, 14.2993 | P21/m | 2.5535 | 2.9149 | 2.7053 | 3.2902 | 3.1635 | 2.8866 |
| 0.000 | 17.115 | 0.00 | 6.5675, 4.4134, 14.2673 | P21/m | 2.5466 | 2.9085 | 2.7007 | 3.2837 | 3.1584 | 2.8827 |
| 1.013 | 17.018 | 0.36 | 6.5552, 4.4059, 14.2367 | P21/m | 2.5401 | 2.9022 | 2.6964 | 3.2776 | 3.1528 | 2.8787 |
| 2.983 | 16.834 | 2.73 | 6.5307, 4.3918, 14.1808 | P21/m | 2.5276 | 2.8902 | 2.6885 | 3.2653 | 3.1417 | 2.8714 |
| 3.976 | 16.745 | 4.69 | 6.5191, 4.3851, 14.1531 | P21/m | 2.5216 | 2.8844 | 2.6847 | 3.2596 | 3.1362 | 2.8679 |
| 6.979 | 16.493 | 13.41 | 6.4856, 4.3653, 14.0754 | P21/m | 2.5048 | 2.8679 | 2.6733 | 3.2428 | 3.1205 | 2.8574 |

By 6.98 GPa the crystal's lengths have changed by -1.23% on average, and its mean bond lengths by -1.64% for Ga–Ga, -1.39% for Ga–Lu, -1.01% for Ga–W, -1.25% for Lu–Lu, -1.20% for Lu–W and -0.88% for W–W. The columns of bonds follow the same pairs of atoms at every pressure, those that at rest are within 1.2 times an atom's nearest distance and under 1 Å longer than the sum of the covalent radii.

The Birch–Murnaghan equation of third order is P = (3K/2)(x⁷ − x⁵)[1 + (3/4)(K′ − 4)(x² − 1)], with x = (V₀/V)^(1/3). With V₀ held at 17.115 Å³/atom, a fit to 6 points gives K = 172.7 ± 0.6 GPa and K′ = 4.68 ± 0.22, where the error bars are the standard errors of the fit. It returns the pressures -1.018 0.000 1.003 2.982 3.975 6.980 GPa, and misses none by more than 0.011. The same equation fitted to the energies, with V₀ free, gives V₀ = 17.124 Å³/atom, K = 172.0 GPa and K′ = 4.66. A single crystal under pressure has the same stress everywhere, so K should equal Reuss's bound from the elastic tensor, which is 172.2 GPa.

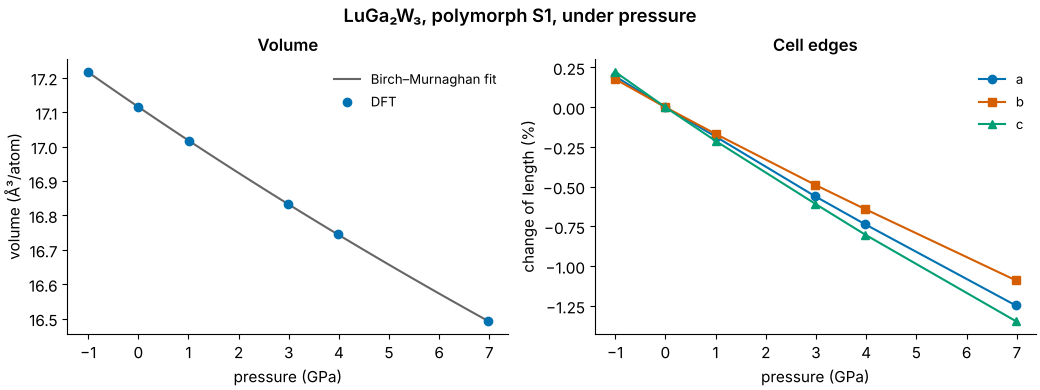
The volume of polymorph S1 against pressure (left), and the change in its cell's edges (right). That is the conventional P21/m cell of these runs, whose a, b and c at rest are 6.57, 4.41 and 14.27 Å. At 6.98 GPa the volume is 3.6% smaller than at rest.

### As a strained film

The (0 0 1) planes are the lattice's most widely spaced, with the normal (0.00, 0.00, 1.00), and are the one orientation tried for a film. That plane is stretched or squeezed equally in all directions, as a substrate would hold it, with a positive misfit for a stretch, while the atoms, the thickness and the tilt of the cell's third axis relax. The cell is bulk crystal, with no surface or interface.

At a misfit of -3.0% the points were:

```
point 1
DAV:  38    -0.879627773493E+03    0.51000E-06   -0.75339E-07 14070   0.451E-03
   1 F= -.87962777E+03 E0= -.87962777E+03  d E =0.000000E+00
  in kB     106.81842   108.93500   -17.66365     0.00000     0.00000     0.28546
  largest force 79.2 meV/Å
point 2
DAV:  16    -0.879635601646E+03    0.17244E-06   -0.26298E-07 14025   0.185E-03
   1 F= -.87963560E+03 E0= -.87963560E+03  d E =0.000000E+00
  in kB     113.64511   116.11735    -8.15493     0.00000     0.00000     0.05716
  largest force 28.6 meV/Å
point 3
DAV:  11    -0.879635921610E+03   -0.46330E-06   -0.75052E-07 14430   0.355E-03
   1 F= -.87963592E+03 E0= -.87963592E+03  d E =0.000000E+00
  in kB     114.07817   116.73466    -6.74172     0.00000     0.00000    -0.02782
  largest force 2.9 meV/Å
```

The last point's cell, positions and forces are:

```
  volume of cell :      395.02
      direct lattice vectors                 reciprocal lattice vectors
    -0.000000000 -4.280963500  0.000000000     0.000000000 -0.233592274  0.000000000
    -6.370450570 -0.000000000 -0.001143206    -0.156971665  0.000000000 -0.017289141
     1.595348324  0.000000000-14.484495306     0.000012389 -0.000000000 -0.069037976

 POSITION                                       TOTAL-FORCE (eV/Angst)
 -----------------------------------------------------------------------------------
     -3.21494     -1.07024     -3.07386         0.000557     -0.000000      0.001349
     -1.83917     -3.21072    -13.91050        -0.001414      0.000000      0.000790
     -1.56016     -3.21072    -11.41178        -0.000557     -0.000000     -0.001349
     -2.93594     -1.07024     -0.57514         0.001414      0.000000     -0.000790
      0.03141     -1.07024     -3.07292        -0.000789      0.000000      0.001025
     -4.52387     -3.21072    -13.91095         0.000453     -0.000000      0.000291
     -4.80651     -3.21072    -11.41271         0.000789     -0.000000     -0.001025
     -0.25123     -1.07024     -0.57469        -0.000453     -0.000000     -0.000291
     -4.77782     -3.21072     -2.08237         0.000003     -0.000000      0.000907
     -3.18310     -1.07024    -12.35379        -0.000271      0.000000     -0.000561
     -1.59200     -3.21072     -2.13185         0.000271     -0.000000      0.000561
      0.00272     -1.07024    -12.40327        -0.000003      0.000000     -0.000907
     -3.18164     -1.07024     -7.25661         0.000175      0.000000     -0.001399
     -1.59190     -1.07024     -5.05464        -0.000693     -0.000000      0.001678
     -3.18320     -3.21072     -9.43100         0.000693      0.000000     -0.001678
     -1.59347     -3.21072     -7.22902        -0.000175      0.000000      0.001399
     -3.18696     -3.21072     -4.91278        -0.001641     -0.000000      0.001835
     -1.58814     -1.07024     -9.57286         0.001641      0.000000     -0.001835
     -0.00088     -1.07024     -7.25362        -0.000039     -0.000000     -0.002202
     -4.77679     -1.07024     -5.07632         0.000649      0.000000      0.002881
      0.00169     -3.21072     -9.40932        -0.000649     -0.000000     -0.002881
     -4.77422     -3.21072     -7.23202         0.000039      0.000000      0.002202
      0.00281     -3.21072     -4.91177         0.000679     -0.000000      0.001397
     -4.77791     -1.07024     -9.57387        -0.000679     -0.000000     -0.001397
 -----------------------------------------------------------------------------------
    total drift:                               -0.000000     -0.000000      0.000000
```

At a misfit of -1.5% the points were:

```
point 1
DAV:  32    -0.880328309901E+03   -0.61965E-06   -0.12523E-06 16095   0.476E-03
   1 F= -.88032831E+03 E0= -.88032831E+03  d E =0.000000E+00
  in kB      47.82876    48.79407   -14.17256     0.00000     0.00000     0.00885
  largest force 63.9 meV/Å
point 2
DAV:  14    -0.880330935062E+03   -0.33465E-06   -0.19548E-07 14025   0.220E-03
   1 F= -.88033094E+03 E0= -.88033094E+03  d E =0.000000E+00
  in kB      51.18959    52.91436    -6.01074     0.00000     0.00000    -0.00062
  largest force 12.9 meV/Å
point 3
DAV:  10    -0.880331049173E+03    0.34782E-06   -0.47738E-07 14025   0.485E-03
   1 F= -.88033105E+03 E0= -.88033105E+03  d E =0.000000E+00
  in kB      50.72019    52.36946    -6.90861     0.00000     0.00000    -0.00845
  largest force 1.1 meV/Å
```

The last point's cell, positions and forces are:

```
  volume of cell :      402.69
      direct lattice vectors                 reciprocal lattice vectors
    -0.000000000 -4.347163900 -0.000000000     0.000000000 -0.230035035  0.000000000
    -6.468962784  0.000000000  0.000012495    -0.154584321  0.000000000 -0.017517267
     1.622685547 -0.000000000-14.319685059    -0.000000135  0.000000000 -0.069833953

 POSITION                                       TOTAL-FORCE (eV/Angst)
 -----------------------------------------------------------------------------------
     -3.25811     -1.08679     -3.03981        -0.000034      0.000000      0.000216
     -1.88382     -3.26037    -13.76599        -0.000390      0.000000     -0.000248
     -1.58816     -3.26037    -11.27987         0.000034      0.000000     -0.000216
     -2.96245     -1.08679     -0.55368         0.000390     -0.000000      0.000248
      0.02753     -1.08679     -3.03942        -0.000045      0.000000      0.000374
     -4.57296     -3.26037    -13.76699         0.000032     -0.000000     -0.000167
     -4.87381     -3.26037    -11.28025         0.000045      0.000000     -0.000374
     -0.27331     -1.08679     -0.55268        -0.000032     -0.000000      0.000167
     -4.85129     -3.26037     -2.09567         0.000055     -0.000000      0.001101
     -3.23076     -1.08679    -12.19715        -0.000110      0.000000     -0.000606
     -1.61552     -3.26037     -2.12252         0.000110     -0.000000      0.000606
      0.00502     -1.08679    -12.22400        -0.000055      0.000000     -0.001101
     -3.22953     -1.08679     -7.17720         0.000124      0.000000      0.000022
     -1.61591     -1.08679     -5.00622        -0.000096      0.000000      0.000734
     -3.23037     -3.26037     -9.31345         0.000096     -0.000000     -0.000734
     -1.61675     -3.26037     -7.14247        -0.000124      0.000000     -0.000022
     -3.23399     -3.26037     -4.85719         0.000113     -0.000000      0.000650
     -1.61229     -1.08679     -9.46249        -0.000113      0.000000     -0.000650
      0.00034     -1.08679     -7.17712        -0.000319     -0.000000      0.000015
     -4.84967     -1.08679     -5.02052         0.000050      0.000000      0.000087
      0.00339     -3.26037     -9.29915        -0.000050     -0.000000     -0.000087
     -4.84661     -3.26037     -7.14255         0.000319      0.000000     -0.000015
      0.00429     -3.26037     -4.85738        -0.000126      0.000000      0.000396
     -4.85057     -1.08679     -9.46229         0.000126     -0.000000     -0.000396
 -----------------------------------------------------------------------------------
    total drift:                                0.000000     -0.000000     -0.000000
```

At a misfit of +1.5% the points were:

```
point 1
DAV:  49    -0.880352694324E+03    0.89502E-06   -0.93811E-06 29010   0.229E-02
   1 F= -.88035269E+03 E0= -.88035269E+03  d E =0.000000E+00
  in kB     -55.38263   -55.33739    -0.64335     0.00000     0.00000     0.08449
  largest force 43.9 meV/Å
point 2
DAV:  14    -0.880355035288E+03   -0.10950E-05   -0.17480E-07 14025   0.260E-03
   1 F= -.88035504E+03 E0= -.88035504E+03  d E =0.000000E+00
  in kB     -57.93523   -58.35881    -7.21878     0.00000     0.00000    -0.02080
  largest force 13.4 meV/Å
point 3
DAV:  10    -0.880355056545E+03    0.68051E-06   -0.22299E-07 14025   0.188E-03
   1 F= -.88035506E+03 E0= -.88035506E+03  d E =0.000000E+00
  in kB     -57.63643   -58.05049    -6.66249     0.00000     0.00000    -0.01544
  largest force 2.0 meV/Å
```

The last point's cell, positions and forces are:

```
  volume of cell :      419.09
      direct lattice vectors                 reciprocal lattice vectors
     0.000000000 -4.479564900  0.000000000    -0.000000000 -0.223235967  0.000000000
    -6.665986970  0.000000000 -0.000533918    -0.150013864 -0.000000000 -0.017860302
     1.670928986 -0.000000000-14.034618050     0.000005707  0.000000000 -0.071251705

 POSITION                                       TOTAL-FORCE (eV/Angst)
 -----------------------------------------------------------------------------------
     -3.34875     -1.11989     -2.98655         0.000051     -0.000000     -0.000498
     -1.97202     -3.35967    -13.51983         0.000080     -0.000000      0.000109
     -1.64630     -3.35967    -11.04861        -0.000051     -0.000000      0.000498
     -3.02304     -1.11989     -0.51532        -0.000080     -0.000000     -0.000109
      0.01907     -1.11989     -2.98645        -0.000080      0.000000     -0.000717
     -4.68516     -3.35967    -13.52134        -0.000824     -0.000000      0.000181
     -5.01413     -3.35967    -11.04870         0.000080      0.000000      0.000717
     -0.30990     -1.11989     -0.51381         0.000824      0.000000     -0.000181
     -5.00008     -3.35967     -2.11846         0.000075      0.000000     -0.001279
     -3.33026     -1.11989    -11.93072         0.000109      0.000000      0.000117
     -1.66479     -3.35967     -2.10443        -0.000109      0.000000     -0.000117
      0.00502     -1.11989    -11.91669        -0.000075      0.000000      0.001279
     -3.32803     -1.11989     -7.04351        -0.000647      0.000000     -0.000264
     -1.66574     -1.11989     -4.92712        -0.000006      0.000000     -0.001993
     -3.32931     -3.35967     -9.10804         0.000006      0.000000      0.001993
     -1.66703     -3.35967     -6.99164         0.000647      0.000000      0.000264
     -3.33108     -3.35967     -4.76519        -0.000302      0.000000     -0.000288
     -1.66398     -1.11989     -9.26996         0.000302      0.000000      0.000288
     -0.00060     -1.11989     -7.04611         0.000664     -0.000000     -0.000155
     -4.99729     -1.11989     -4.93234        -0.000166     -0.000000      0.000023
      0.00223     -3.35967     -9.10282         0.000166     -0.000000     -0.000023
     -4.99446     -3.35967     -6.98904        -0.000664     -0.000000      0.000155
      0.00153     -3.35967     -4.76561         0.000176     -0.000000     -0.000473
     -4.99658     -1.11989     -9.26954        -0.000176     -0.000000      0.000473
 -----------------------------------------------------------------------------------
    total drift:                               -0.000000     -0.000000     -0.000000
```

At a misfit of +3.0% the points were:

```
point 1
DAV:  23    -0.879783109996E+03   -0.11348E-05   -0.23296E-06 17745   0.115E-02
   1 F= -.87978311E+03 E0= -.87978311E+03  d E =0.000000E+00
  in kB     -95.84189   -96.15591     3.54203     0.00000     0.00000     0.17055
  largest force 100.2 meV/Å
point 2
DAV:  14    -0.879790037629E+03   -0.95797E-06   -0.22714E-07 14025   0.322E-03
   1 F= -.87979004E+03 E0= -.87979004E+03  d E =0.000000E+00
  in kB    -100.33846  -101.26994    -7.43258     0.00000     0.00000    -0.04021
  largest force 17.8 meV/Å
point 3
DAV:   9    -0.879790178113E+03    0.54286E-06   -0.51189E-07 14025   0.714E-03
   1 F= -.87979018E+03 E0= -.87979018E+03  d E =0.000000E+00
  in kB     -99.94951  -100.89662    -6.53513     0.00000     0.00000    -0.01883
  largest force 4.1 meV/Å
```

The last point's cell, positions and forces are:

```
  volume of cell :      427.44
      direct lattice vectors                 reciprocal lattice vectors
    -0.000000000 -4.545765300  0.000000000    -0.000000000 -0.219984961  0.000000000
    -6.764499163  0.000000000 -0.000712906    -0.147828704  0.000000000 -0.018028991
     1.695284320 -0.000000000-13.900483006     0.000007582 -0.000000000 -0.071939022

 POSITION                                       TOTAL-FORCE (eV/Angst)
 -----------------------------------------------------------------------------------
     -3.39467     -1.13644     -2.96575         0.000099     -0.000000     -0.000613
     -2.01197     -3.40932    -13.40312        -0.000042     -0.000000      0.000187
     -1.67454     -3.40932    -10.93545        -0.000099     -0.000000      0.000613
     -3.05725     -1.13644     -0.49808         0.000042     -0.000000     -0.000187
      0.01559     -1.13644     -2.96623         0.000027     -0.000000     -0.000669
     -4.74165     -3.40932    -13.40432        -0.000049     -0.000000      0.000373
     -5.08480     -3.40932    -10.93496        -0.000027     -0.000000      0.000669
     -0.32757     -1.13644     -0.49688         0.000049      0.000000     -0.000373
     -5.07337     -3.40932     -2.12827        -0.000046      0.000000     -0.000859
     -3.38050     -1.13644    -11.80451         0.000222     -0.000000      0.001270
     -1.68872     -3.40932     -2.09669        -0.000222     -0.000000     -0.001270
      0.00416     -1.13644    -11.77293         0.000046     -0.000000      0.000859
     -3.37714     -1.13644     -6.98237        -0.000998     -0.000000     -0.001194
     -1.69078     -1.13644     -4.89497        -0.000123     -0.000000     -0.004073
     -3.37844     -3.40932     -9.00622         0.000123     -0.000000      0.004073
     -1.69207     -3.40932     -6.91882         0.000998     -0.000000      0.001194
     -3.37890     -3.40932     -4.72359        -0.000160      0.000000     -0.000610
     -1.69032     -1.13644     -9.17760         0.000160      0.000000      0.000610
     -0.00114     -1.13644     -6.98629         0.001160      0.000000     -0.000726
     -5.07085     -1.13644     -4.89625        -0.000047      0.000000     -0.000219
      0.00163     -3.40932     -9.00495         0.000047      0.000000      0.000219
     -5.06807     -3.40932     -6.91491        -0.001160      0.000000      0.000726
     -0.00002     -3.40932     -4.72458         0.000110      0.000000     -0.000133
     -5.06919     -1.13644     -9.17662        -0.000110      0.000000      0.000133
 -----------------------------------------------------------------------------------
    total drift:                                0.000000     -0.000000     -0.000008
```

The stress that the unstrained cell keeps does work on any strain, which would favour one sign. So the strain energy is the energy less V₀ σ₀:ε, where ε is the whole strain of the relaxed cell. Together, the points are:

| misfit (%) | energy (meV/atom) | strain energy (meV/atom) | from the elastic tensor (meV/atom) | mean tension in the plane (GPa) | strain along the normal (%) | space group |
| --- | --- | --- | --- | --- | --- | --- |
| -3.0 | 38.28 | 38.01 | 35.12 | -12.257 | 2.21 | P21/m |
| -1.5 | 9.32 | 9.17 | 8.78 | -5.856 | 1.04 | P21/m |
| 0.0 | 0.00 | 0.00 | 0.00 | 0.000 | 0.00 | P21/m |
| 1.5 | 8.32 | 8.47 | 8.78 | 5.113 | -0.97 | P21/m |
| 3.0 | 31.85 | 32.16 | 35.12 | 9.386 | -1.91 | P21/m |

The elastic tensor gives this plane a biaxial modulus M of 365.2 GPa, an energy of M e² per volume, and a strain along the normal of -0.67 e. The strain energies depart from that as the response stops being linear.

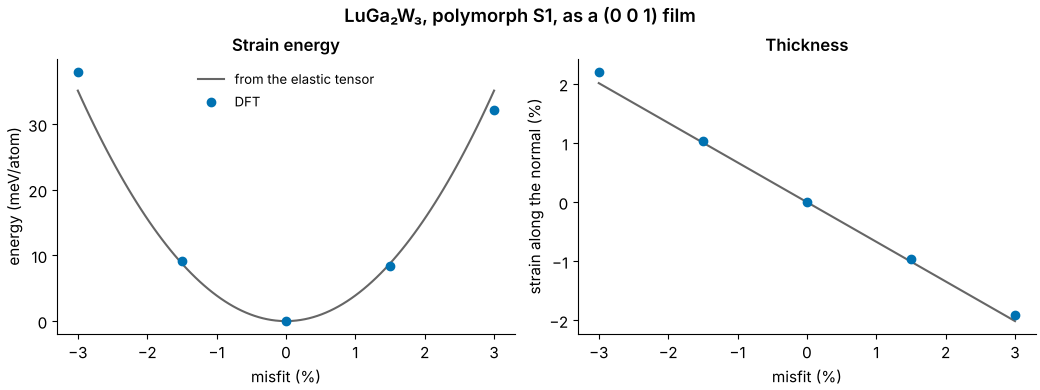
The strain energy of polymorph S1 when its (0 0 1) plane is stretched or squeezed equally in all directions (left), and its strain along the normal (right). The grey lines are what the elastic tensor predicts.

### How far to trust it

The error bars are those of the fits, and leave out the functional's error and the effect of temperature. These runs follow this polymorph alone, in its own cell and symmetry, so they would miss most transitions.
